# Local structure and the atoms' vibrations: RbXeF3, polymorph S2

The nominal charges in RbXeF3 are Rb +1, Xe +2 and F -1.

The phonons here are calculated in the learned interatomic potential that was used for the structure search.

Total scattering and X-ray absorption fine structure see distances between atoms, blurred by vibration. Neighbours tend to move together, so the blur is less than their separate motions would give. For two atoms joined by the unit vector d, the mean square relative displacement is σ² = d·U₁·d + d·U₂·d − 2⟨(d·u₁)(d·u₂)⟩, where U is an atom's own mean square displacement and the last term is summed over all the phonons with their phases.

## Polymorph S2

The phonons are the learned potential's, from a supercell of 1580 atoms and a mesh of 18×10×4 wave vectors. Distances are those of its static structure, with no thermal expansion.

### Near contacts

Each row is a set of contacts that symmetry makes equal, in the first shell of its two elements. Two elements are listed if their shortest distance is within 1.25 times the larger of their nearest-neighbour distances. A shell ends at the widest gap in their distances that begins within 1.35 times the shortest. σ² is in Å². The last column is the share of the two atoms' separate motion at 300 K that their moving together removes.

| Pair | Length (Å) | In the primitive cell | σ² at 20 K | σ² at 100 K | σ² at 200 K | σ² at 300 K | σ² at 450 K | σ² at 600 K | Correlation |
| --- | --- | --- | --- | --- | --- | --- | --- | --- | --- |
| Rb–F | 2.755 | 8 | 0.0062 | 0.0081 | 0.0129 | 0.0183 | 0.0268 | 0.0354 | 51% |
| Rb–F | 2.775 | 8 | 0.0062 | 0.0081 | 0.0127 | 0.0181 | 0.0264 | 0.0349 | 51% |
| Rb–F | 2.837 | 4 | 0.0081 | 0.0116 | 0.0195 | 0.0282 | 0.0416 | 0.0552 | 48% |
| Rb–F | 3.064 | 8 | 0.0089 | 0.0163 | 0.0293 | 0.0429 | 0.0636 | 0.0845 | 27% |
| Xe–F | 1.997 | 4 | 0.0020 | 0.0020 | 0.0021 | 0.0024 | 0.0030 | 0.0037 | 93% |
| Xe–F | 1.998 | 4 | 0.0020 | 0.0020 | 0.0021 | 0.0024 | 0.0030 | 0.0037 | 94% |

Where a shell is narrow, a measurement sees its thermal σ² and the static variance of its lengths added together. By kind, and split at any gap of over 0.2 Å, these are:

| Pair | Contacts in the primitive cell | Mean length (Å) | Static variance (Å²) | Thermal σ² at 20 K (Å²) | At 300 K | Range of lengths (Å) | Range of σ² at 300 K |
| --- | --- | --- | --- | --- | --- | --- | --- |
| Rb–F from 2.75 Å | 20 | 2.779 | 0.0009 | 0.0066 | 0.0202 | 2.755 to 2.837 | 0.0181 to 0.0282 |
| Rb–F from 3.06 Å | 8 | 3.064 | 0.0000 | 0.0089 | 0.0429 | 3.064 to 3.064 | 0.0429 to 0.0429 |
| Xe–F | 8 | 1.998 | 0.0000 | 0.0020 | 0.0024 | 1.997 to 1.998 | 0.0024 to 0.0024 |

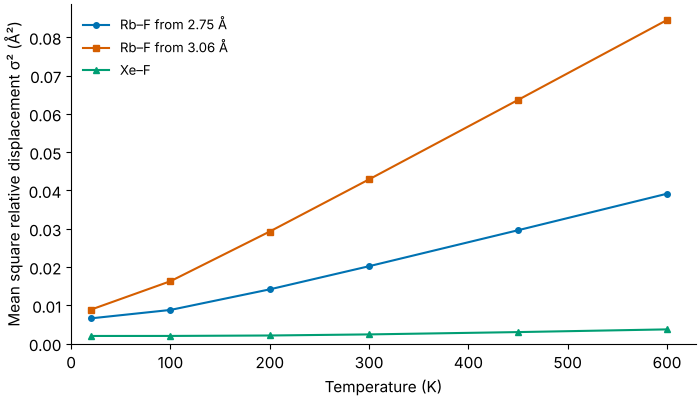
The mean σ² of each kind of near contact in S2. A stiff bond has a small value that rises slowly.

### Pair distribution

Every pair within 13.5 Å adds a Gaussian of variance σ² at its distance. With ρᵢⱼ(r) the pairs of two elements per Å and per atom, each counted from both of its atoms, ρ the atoms per Å³ and w an element's weight, G(r) = Σ wᵢ·wⱼ·ρᵢⱼ(r)/(⟨w⟩²·r) − 4πr·ρ. Here ρ = 1/20.759. For X-rays w is taken as the atomic number, and for neutrons it is the natural element's scattering length in pymatgen's table. At 300 K, in 1/Å²:

| r (Å) | X-rays | neutrons |
| --- | --- | --- |
| 1.20 | −0.73 | −0.73 |
| 1.30 | −0.79 | −0.79 |
| 1.40 | −0.85 | −0.85 |
| 1.50 | −0.91 | −0.91 |
| 1.60 | −0.97 | −0.97 |
| 1.70 | −1.03 | −1.03 |
| 1.80 | −1.09 | −1.09 |
| 1.90 | −0.74 | −0.76 |
| 2.00 | 1.63 | 1.49 |
| 2.10 | −0.97 | −0.98 |
| 2.20 | −1.33 | −1.33 |
| 2.30 | −1.39 | −1.37 |
| 2.40 | −1.41 | −1.33 |
| 2.50 | −1.29 | −0.97 |
| 2.60 | −0.89 | 0.03 |
| 2.70 | −0.35 | 1.40 |
| 2.80 | −0.12 | 2.10 |
| 2.90 | −0.30 | 1.75 |
| 3.00 | −0.45 | 1.11 |
| 3.10 | −0.35 | 0.73 |
| 3.20 | −0.20 | 0.52 |
| 3.30 | −0.29 | 0.23 |
| 3.40 | −0.64 | −0.23 |
| 3.50 | −1.00 | −0.69 |
| 3.60 | −0.90 | −0.87 |
| 3.70 | −0.05 | −0.62 |
| 3.80 | 1.14 | −0.17 |
| 3.90 | 1.76 | 0.22 |
| 4.00 | 1.63 | 0.50 |
| 4.10 | 1.45 | 0.03 |
| 4.20 | 1.83 | 0.10 |
| 4.30 | 2.56 | 0.44 |
| 4.40 | 3.28 | 0.76 |
| 4.50 | 3.45 | 0.92 |
| 4.60 | 2.59 | 0.84 |
| 4.70 | 1.04 | 0.55 |
| 4.80 | −0.36 | 0.16 |
| 4.90 | −1.26 | −0.28 |
| 5.00 | −1.81 | −0.72 |
| 5.10 | −2.17 | −1.07 |
| 5.20 | −2.34 | −1.29 |
| 5.30 | −2.19 | −1.29 |
| 5.40 | −1.71 | −0.99 |
| 5.50 | −1.14 | −0.58 |
| 5.60 | −0.86 | −0.39 |
| 5.70 | −0.87 | −0.45 |
| 5.80 | −0.84 | −0.44 |
| 5.90 | −0.52 | −0.05 |
| 6.00 | −0.02 | 0.67 |
| 6.10 | 0.33 | 1.32 |
| 6.20 | 0.28 | 1.50 |
| 6.30 | −0.13 | 1.19 |
| 6.40 | −0.61 | 0.70 |
| 6.50 | −0.89 | 0.28 |
| 6.60 | −0.82 | 0.05 |
| 6.70 | −0.27 | 0.03 |
| 6.80 | 0.66 | 0.14 |
| 6.90 | 1.55 | 0.17 |
| 7.00 | 1.93 | −0.04 |
| 7.10 | 1.65 | −0.40 |
| 7.20 | 0.84 | −0.74 |
| 7.30 | −0.10 | −0.96 |
| 7.40 | −0.77 | −1.02 |
| 7.50 | −0.84 | −0.87 |
| 7.60 | −0.16 | −0.41 |
| 7.70 | 1.09 | 0.29 |
| 7.80 | 2.30 | 0.89 |
| 7.90 | 2.73 | 1.05 |
| 8.00 | 2.14 | 0.72 |

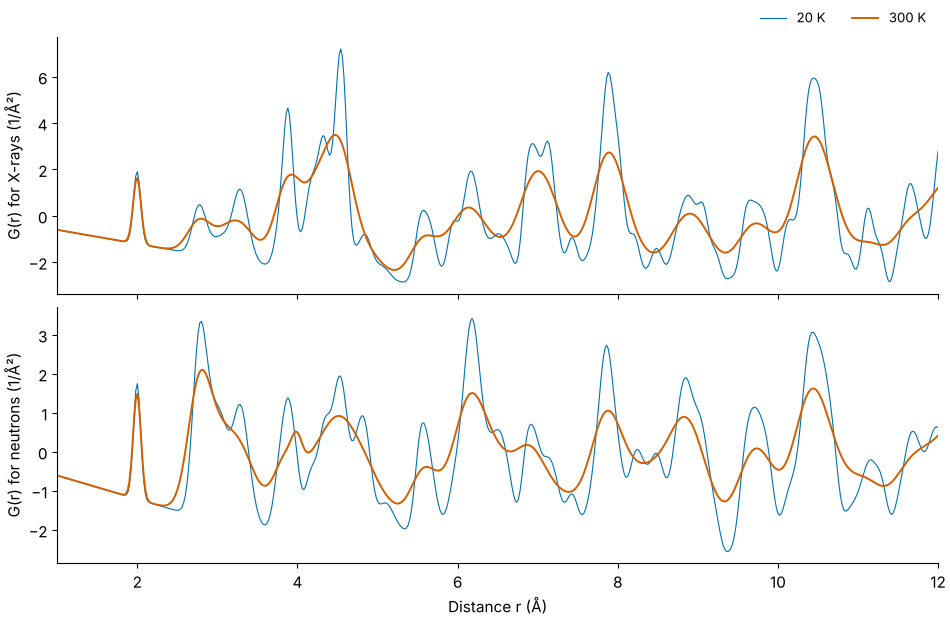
The reduced pair distribution function of S2 at 20 and 300 K, weighted for X-rays and for neutrons. The peaks' widths come from harmonic vibration alone, with no instrument's blur.

### Kinetic energies and isotopes

An atom's kinetic energy K is half of its share of every mode's energy, and its mean force constant is its mass times its mean square angular frequency. K exceeds the classical 3kT/2 by an amount that, when hot, goes as the force constant over the mass, so among one element's sites the stiffest draws the heavy isotopes most. Modes too soft to count elsewhere are given their classical energy here. For a nominal isotope one unit heavier than the element's mean mass m, whether or not it has one, ln β = (K/kT − 3/2)/(m + 1), to first order in the mass. For the first site below at 300 K that is (45.452/25.852 − 1.5)/(19.00 + 1) = 12.91×10⁻³. Between two phases at equilibrium the difference of their 1000 ln β is the vibrational part of the fractionation, per thousand. In the heaviest elements the nucleus's size matters more.

| Element | Atoms | Nearest neighbour (Å) | K at 20 K (meV) | K at 300 K | K at 600 K | Force constant (N/m) | 1000 ln β at 300 K | At 600 K |
| --- | --- | --- | --- | --- | --- | --- | --- | --- |
| F | 4 | 1.997 | 23.843 | 45.452 | 81.089 | 109 | 12.91 | 3.42 |
| F | 4 | 1.998 | 24.179 | 45.565 | 81.146 | 110 | 13.13 | 3.47 |
| F | 4 | 2.755 | 16.448 | 41.276 | 78.821 | 38 | 4.83 | 1.22 |
| Rb | 2 | 2.755 | 8.151 | 39.425 | 77.881 | 44 | 0.29 | 0.07 |
| Rb | 2 | 2.775 | 8.582 | 39.493 | 77.916 | 49 | 0.32 | 0.08 |
| Xe | 2 | 1.997 | 10.943 | 40.847 | 78.643 | 230 | 0.61 | 0.16 |
| Xe | 2 | 1.998 | 10.429 | 40.779 | 78.608 | 223 | 0.59 | 0.15 |

## Limits

As a test, six supercells were drawn from the harmonic phonons' own distribution of displacements, with zero-point motion. This is the rms force that the harmonic constants miss in them, as a share of the whole, at the first of 100, 300 and 600 K where it passes 40%. The test's supercell is smaller than the phonons', and has harmonic constants of its own. A large share need not shift an element's mean frequency much.

| T (K) | All atoms of S2 | F | Rb | Xe |
| --- | --- | --- | --- | --- |
| 600 | 54% | 59% | 67% | 34% |

The motion is harmonic, so the peaks are symmetric. These values have no error bar of their own. In S2 54% of the rms force at 600 K isn't harmonic, so its values at that temperature and above are rough. No separate long-range electric term is added to the phonons, so the splitting of longitudinal from transverse optical modes is missing at Γ and rough near it.
